# Photoelasticity: K2TlAgHg2Sb6O18, polymorph F1

The nominal charges in K2TlAgHg2Sb6O18 are K +1, Tl +1, Ag +1, Hg +1, Sb +5 and O -2.

## Ordering F1-1 (P1)

It stands for 70% of the polymorph at 300 K. Its modes are its own, so what follows isn't averaged with other orderings.

The modes are from r²SCAN+rVV10, and the response to a field from r²SCAN, in our DFT code.

A strain changes the refractive indices. The photoelastic tensor p is the slope of the inverse of ε∞ against the strain.

The relaxed cell was strained in each of the six ways, in both senses, with the atoms held at their fractional places. The stress in GPa, positive in tension, and the forces in eV/Å are from r²SCAN+rVV10 on a mesh of 5×4×3 k-points. ε∞ is from r²SCAN on a mesh of 4×3×3. That was only the starting mesh: at a gap of 1.67 eV our DFT code was left to choose the final one, which needn't settle ε∞ itself, and a finer start needn't end on a finer mesh. Shears are engineering strains, and tensors are listed as xx, yy, zz, yz, xz and xy. Our DFT code returned:

```
strain xx +1%
stress 2.7604 1.0406 0.6948 0.0119 0.0161 0.0032
ε∞ 4.509272 4.424705 4.516232 0.034069 0.074129 0.121640
O1 -0.00212 0.10571 0.00318
O2 0.00563 0.00022 0.00339
O3 -0.10460 0.07366 0.02291
O4 0.09814 0.07407 -0.04400
O5 -0.08722 0.05845 -0.00703
O6 0.10033 0.07388 0.04495
O7 -0.01399 -0.04074 -0.00066
O8 -0.00534 -0.01247 0.00326
O9 0.13636 -0.07963 -0.02592
O10 -0.14062 -0.06808 0.02190
O11 0.14310 -0.08262 0.02812
O12 -0.13523 -0.06648 -0.01807
O13 0.00433 0.08156 -0.01820
O14 -0.00695 0.01688 0.00516
O15 -0.09906 0.08165 0.01993
O16 0.08431 0.05666 -0.04021
O17 -0.07474 0.05721 -0.04198
O18 0.10761 0.07855 0.03354
O19 -0.00080 -0.04928 -0.03722
O20 0.00907 -0.00633 0.00624
O21 0.09403 -0.05447 -0.03308
O22 -0.09706 -0.07939 0.03296
O23 0.10741 -0.07352 0.02706
O24 -0.08206 -0.06785 -0.03765
O25 0.00073 0.10546 0.00663
O26 -0.00867 0.01757 -0.00659
O27 -0.07602 0.06471 0.04462
O28 0.10682 0.08070 -0.03797
O29 -0.10173 0.08516 -0.02442
O30 0.08447 0.06001 0.03968
O31 0.00856 -0.04413 0.04280
O32 0.01217 -0.00561 -0.00942
O33 0.11110 -0.07759 -0.02888
O34 -0.09305 -0.06542 0.04934
O35 0.11550 -0.06996 0.03836
O36 -0.09872 -0.07929 -0.03436
K1 -0.02303 0.00206 0.02071
K2 0.02369 0.00527 -0.00359
K3 -0.02497 0.00009 -0.02157
K4 0.02451 0.00604 0.00523
Ag1 -0.03226 0.02005 0.00883
Ag2 0.01521 0.00407 -0.00439
Sb1 0.00498 0.00988 0.01125
Sb2 0.00518 -0.01469 -0.01788
Sb3 0.10710 -0.00645 -0.00584
Sb4 -0.07982 -0.00125 -0.00937
Sb5 -0.02573 0.01003 -0.01943
Sb6 -0.01248 0.00484 0.01022
Sb7 0.05928 -0.01640 -0.04326
Sb8 -0.06254 -0.01558 -0.04490
Sb9 -0.00552 -0.00420 -0.00486
Sb10 -0.01057 -0.01051 0.00722
Sb11 0.08415 -0.02335 0.04735
Sb12 -0.09654 -0.01672 0.04342
Hg1 -0.03656 0.00612 0.00466
Hg2 -0.04344 -0.03204 -0.00206
Hg3 0.00020 -0.03933 0.07069
Hg4 -0.00651 -0.03739 -0.08252
Tl1 0.01630 0.00064 -0.01825
Tl2 0.01772 -0.00047 0.01995

strain xx -1%
stress -2.9912 -1.1364 -0.7436 -0.0094 -0.0201 -0.0063
ε∞ 4.427249 4.371796 4.451642 0.033838 0.068989 0.120057
O1 0.00311 -0.12387 -0.00521
O2 -0.00561 -0.00199 -0.00065
O3 0.10760 -0.08230 -0.02648
O4 -0.10351 -0.08120 0.04689
O5 0.09201 -0.06461 0.00798
O6 -0.11183 -0.08138 -0.04464
O7 0.01562 0.05448 0.00099
O8 0.00692 0.01241 -0.00053
O9 -0.14354 0.08808 0.02881
O10 0.14818 0.07644 -0.02188
O11 -0.15002 0.09079 -0.02955
O12 0.14257 0.07046 0.01950
O13 -0.00582 -0.09555 0.01765
O14 0.00910 -0.01793 -0.00531
O15 0.10525 -0.08924 -0.02300
O16 -0.08786 -0.06135 0.04288
O17 0.07656 -0.06437 0.04326
O18 -0.11301 -0.08531 -0.03319
O19 -0.00172 0.05919 0.03581
O20 -0.00842 0.00713 -0.00567
O21 -0.09601 0.06147 0.03848
O22 0.10294 0.08820 -0.03539
O23 -0.11096 0.07765 -0.02747
O24 0.08908 0.07593 0.03772
O25 -0.00302 -0.12390 -0.00601
O26 0.01057 -0.01695 0.00671
O27 0.07781 -0.07078 -0.04649
O28 -0.11398 -0.08789 0.03730
O29 0.10678 -0.09356 0.02704
O30 -0.08821 -0.06522 -0.04290
O31 -0.00978 0.05238 -0.04496
O32 -0.00982 0.00778 0.00860
O33 -0.11669 0.08316 0.02976
O34 0.09878 0.07511 -0.04953
O35 -0.12362 0.07670 -0.04471
O36 0.10352 0.08669 0.03766
K1 0.02408 -0.00066 -0.02438
K2 -0.02616 -0.00526 0.00279
K3 0.02632 0.00014 0.02453
K4 -0.02904 -0.00764 -0.00517
Ag1 0.03556 -0.02124 -0.00921
Ag2 -0.02227 -0.00487 0.00194
Sb1 -0.00648 -0.01240 -0.01116
Sb2 -0.00344 0.01798 0.01468
Sb3 -0.11307 0.00643 0.00501
Sb4 0.08166 0.00340 0.01185
Sb5 0.02327 -0.00859 0.01716
Sb6 0.01127 -0.00432 -0.00782
Sb7 -0.06057 0.01469 0.04646
Sb8 0.06705 0.01347 0.05139
Sb9 0.00420 0.00461 0.00378
Sb10 0.00909 0.00968 -0.00901
Sb11 -0.09141 0.02800 -0.04837
Sb12 0.10802 0.01910 -0.04623
Hg1 0.04334 -0.00704 -0.00413
Hg2 0.04812 0.03581 0.00341
Hg3 0.00177 0.04337 -0.07453
Hg4 0.00661 0.04133 0.08706
Tl1 -0.01378 -0.00240 0.01944
Tl2 -0.01711 -0.00029 -0.02297

strain yy +1%
stress 1.0437 2.4328 1.0424 0.0137 0.0051 0.0049
ε∞ 4.496198 4.445254 4.511303 0.035973 0.072962 0.125061
O1 0.00341 0.07871 -0.00043
O2 0.00246 -0.08049 0.00267
O3 -0.02661 0.01260 -0.01822
O4 0.03723 0.01325 0.01676
O5 -0.01177 0.02786 0.01632
O6 0.02777 0.00857 -0.01364
O7 -0.00438 -0.02868 -0.00642
O8 -0.00143 0.03468 0.00033
O9 0.04164 -0.00203 0.03107
O10 -0.03832 0.00359 -0.03740
O11 0.04251 -0.00159 -0.03119
O12 -0.03703 0.00103 0.03797
O13 0.00058 0.08175 -0.00223
O14 -0.00365 -0.06419 0.00620
O15 -0.02390 -0.00972 -0.04029
O16 0.01846 -0.01064 0.01914
O17 -0.01989 -0.01141 0.01645
O18 0.02308 -0.01510 -0.03327
O19 -0.00052 -0.08271 0.01497
O20 0.00852 0.06565 -0.00073
O21 0.01146 0.00641 0.01795
O22 -0.02416 -0.00136 -0.04037
O23 0.01960 0.00221 -0.04401
O24 -0.01670 -0.00259 0.00716
O25 -0.00140 0.08718 -0.00415
O26 -0.00477 -0.06726 -0.00561
O27 -0.02534 -0.00788 -0.02286
O28 0.02453 -0.01584 0.03205
O29 -0.02858 -0.00518 0.03520
O30 0.02220 -0.01001 -0.02394
O31 0.00025 -0.07941 -0.01454
O32 0.00985 0.07189 0.00221
O33 0.02218 -0.00465 0.03791
O34 -0.01666 0.00073 -0.00469
O35 0.02767 0.00284 -0.02483
O36 -0.02396 -0.00227 0.03786
K1 -0.00095 -0.02416 -0.00468
K2 -0.01664 0.03247 -0.00009
K3 -0.00061 -0.02767 0.00698
K4 -0.01754 0.03028 -0.00113
Ag1 -0.00121 0.00986 -0.00745
Ag2 0.00248 -0.01177 -0.00503
Sb1 -0.02117 -0.00350 -0.00676
Sb2 0.00970 -0.01021 -0.00670
Sb3 -0.02294 0.00072 -0.00231
Sb4 0.04521 -0.01563 0.00718
Sb5 -0.00599 0.02352 -0.02675
Sb6 0.00511 0.01688 -0.00982
Sb7 -0.00558 0.00066 0.02900
Sb8 0.00908 0.00784 0.03861
Sb9 0.00971 0.01836 0.00754
Sb10 -0.00089 0.03108 0.02086
Sb11 -0.01330 0.00593 -0.02473
Sb12 0.02092 0.00964 -0.01909
Hg1 -0.01224 0.00509 0.05340
Hg2 -0.05097 -0.01692 -0.00721
Hg3 0.00854 -0.00956 0.01733
Hg4 0.00358 -0.00696 -0.01818
Tl1 0.00833 -0.02740 -0.00838
Tl2 0.01306 -0.03450 0.00395

strain yy -1%
stress -1.1326 -2.5574 -1.1334 -0.0107 -0.0079 -0.0081
ε∞ 4.440505 4.351370 4.458169 0.032106 0.070211 0.116631
O1 -0.00327 -0.07709 -0.00131
O2 -0.00246 0.07918 0.00010
O3 0.02514 -0.01265 0.01902
O4 -0.03978 -0.01478 -0.01811
O5 0.01098 -0.02609 -0.01883
O6 -0.03547 -0.00911 0.01873
O7 0.00601 0.02331 0.00843
O8 0.00174 -0.03134 0.00237
O9 -0.04369 0.00384 -0.03259
O10 0.04012 -0.00228 0.04128
O11 -0.04371 0.00229 0.03448
O12 0.03878 -0.00349 -0.03995
O13 -0.00108 -0.07856 0.00222
O14 0.00471 0.06260 -0.00649
O15 0.02654 0.01078 0.04200
O16 -0.02087 0.01116 -0.02127
O17 0.02255 0.00851 -0.01911
O18 -0.02393 0.01717 0.03891
O19 -0.00122 0.08043 -0.01608
O20 -0.00974 -0.06483 0.00133
O21 -0.00970 -0.00575 -0.01741
O22 0.02815 0.00353 0.04285
O23 -0.01925 -0.00467 0.04896
O24 0.02217 0.00299 -0.01129
O25 0.00008 -0.08721 0.00499
O26 0.00562 0.06744 0.00583
O27 0.02805 0.00751 0.02638
O28 -0.02699 0.01762 -0.03814
O29 0.03015 0.00540 -0.03718
O30 -0.02512 0.01010 0.02547
O31 0.00005 0.07616 0.01244
O32 -0.00937 -0.06981 -0.00330
O33 -0.02406 0.00363 -0.04221
O34 0.01899 0.00083 0.01014
O35 -0.03126 -0.00286 0.02396
O36 0.02693 0.00319 -0.03921
K1 0.00074 0.02725 0.00441
K2 0.01896 -0.03440 -0.00086
K3 0.00054 0.02978 -0.00780
K4 0.01796 -0.03357 0.00140
Ag1 -0.00014 -0.01055 0.00786
Ag2 -0.00602 0.01216 0.00362
Sb1 0.02504 0.00213 0.00732
Sb2 -0.00696 0.01230 0.00306
Sb3 0.02249 -0.00548 0.00087
Sb4 -0.04784 0.01373 -0.00509
Sb5 0.00165 -0.01690 0.02272
Sb6 -0.00911 -0.01869 0.01283
Sb7 0.00812 -0.00512 -0.03009
Sb8 -0.01034 -0.01211 -0.03766
Sb9 -0.01403 -0.02073 -0.00860
Sb10 -0.00113 -0.02974 -0.02146
Sb11 0.01208 -0.00492 0.02771
Sb12 -0.01779 -0.01136 0.02000
Hg1 0.01294 -0.00420 -0.06141
Hg2 0.05635 0.01753 0.00952
Hg3 -0.00744 0.01098 -0.01661
Hg4 -0.00524 0.00869 0.01749
Tl1 -0.00470 0.02867 0.00966
Tl2 -0.01188 0.03740 -0.00634

strain zz +1%
stress 0.6961 1.0399 2.9360 0.0118 0.0184 0.0216
ε∞ 4.506914 4.427529 4.540681 0.035121 0.074344 0.126128
O1 0.00407 -0.01237 -0.00036
O2 0.00941 -0.07108 0.00160
O3 0.02888 -0.07318 -0.10155
O4 -0.03816 -0.07027 0.08682
O5 0.03159 -0.05959 0.09649
O6 -0.04366 -0.07011 -0.08809
O7 -0.00527 0.00974 0.00211
O8 -0.00270 0.05344 0.01240
O9 -0.04201 0.09119 0.10719
O10 0.02152 0.07126 -0.12886
O11 -0.04191 0.09134 -0.10733
O12 0.02226 0.06791 0.13137
O13 -0.00120 -0.00648 -0.00039
O14 0.01164 -0.08266 -0.02389
O15 0.01982 -0.08109 -0.10301
O16 -0.04999 -0.06626 0.08837
O17 0.04559 -0.05847 0.08605
O18 -0.02738 -0.07768 -0.11225
O19 -0.00180 -0.00252 0.00234
O20 -0.00263 0.08745 -0.00450
O21 -0.04844 0.06043 0.08371
O22 0.03215 0.07558 -0.12950
O23 -0.04069 0.08719 -0.10902
O24 0.04494 0.06869 0.08481
O25 0.00011 -0.00367 -0.00668
O26 0.01312 -0.08767 0.01507
O27 0.05220 -0.06240 -0.08794
O28 -0.02627 -0.07757 0.10701
O29 0.01624 -0.07715 0.10254
O30 -0.04896 -0.06389 -0.09385
O31 0.00006 0.00042 0.00022
O32 -0.00630 0.09238 -0.00170
O33 -0.04269 0.08482 0.10722
O34 0.04685 0.06718 -0.08295
O35 -0.04413 0.07033 -0.10689
O36 0.03002 0.06987 0.12501
K1 0.00708 -0.00135 0.01421
K2 0.02474 -0.00215 -0.01332
K3 0.00689 -0.00111 -0.01548
K4 0.02256 -0.00483 0.01194
Ag1 0.00639 0.01210 -0.03749
Ag2 -0.02982 -0.00138 0.01384
Sb1 -0.02065 0.01027 -0.02191
Sb2 -0.02430 0.01262 0.02119
Sb3 -0.03829 0.01596 -0.00354
Sb4 0.03501 -0.04601 0.01626
Sb5 0.01185 0.00591 0.04388
Sb6 -0.01183 -0.00214 -0.00151
Sb7 -0.03421 0.00447 0.01883
Sb8 0.03130 -0.01220 0.01096
Sb9 -0.01815 0.00343 0.00507
Sb10 0.00717 0.01239 -0.04322
Sb11 -0.04849 0.00878 -0.01750
Sb12 0.05398 -0.01474 -0.00520
Hg1 -0.00176 0.02794 0.04680
Hg2 0.00124 -0.00579 0.01342
Hg3 -0.00033 -0.03507 -0.14254
Hg4 -0.00039 -0.02837 0.13126
Tl1 0.04932 -0.00163 -0.01564
Tl2 0.05445 -0.00224 0.01806

strain zz -1%
stress -0.7423 -1.1367 -3.1892 -0.0093 -0.0227 -0.0256
ε∞ 4.428810 4.368920 4.429364 0.032996 0.068765 0.115258
O1 -0.00408 0.01384 -0.00136
O2 -0.00929 0.08700 0.00199
O3 -0.03381 0.07944 0.10562
O4 0.04157 0.07525 -0.09037
O5 -0.03424 0.06682 -0.10163
O6 0.04129 0.07536 0.09527
O7 0.00659 -0.01128 -0.00183
O8 0.00503 -0.07038 -0.00977
O9 0.04620 -0.09871 -0.11155
O10 -0.02387 -0.07774 0.13847
O11 0.04670 -0.09951 0.11325
O12 -0.02489 -0.07862 -0.13967
O13 0.00075 0.01113 0.00041
O14 -0.01067 0.09953 0.02490
O15 -0.02101 0.08928 0.10742
O16 0.05288 0.07398 -0.09458
O17 -0.04794 0.06253 -0.09403
O18 0.03073 0.08558 0.12116
O19 0.00002 -0.00191 0.00178
O20 0.00089 -0.10347 0.00504
O21 0.05574 -0.06636 -0.08632
O22 -0.03284 -0.08140 0.13782
O23 0.04625 -0.09882 0.11695
O24 -0.04434 -0.07532 -0.09229
O25 -0.00143 0.00495 0.00733
O26 -0.01296 0.10618 -0.01534
O27 -0.05462 0.06768 0.09601
O28 0.02807 0.08511 -0.11600
O29 -0.01861 0.08443 -0.10761
O30 0.05160 0.07091 0.09998
O31 0.00015 -0.00595 -0.00829
O32 0.00693 -0.10721 0.00144
O33 0.04636 -0.09517 -0.11482
O34 -0.04942 -0.07104 0.09176
O35 0.04641 -0.07680 0.11041
O36 -0.03170 -0.07684 -0.13218
K1 -0.00763 0.00261 -0.01672
K2 -0.02765 0.00291 0.01304
K3 -0.00723 0.00104 0.01726
K4 -0.02724 0.00431 -0.01223
Ag1 -0.00677 -0.01397 0.04453
Ag2 0.02824 0.00076 -0.01809
Sb1 0.02376 -0.01212 0.02169
Sb2 0.02945 -0.01115 -0.02570
Sb3 0.04204 -0.01609 0.00273
Sb4 -0.03859 0.05062 -0.01500
Sb5 -0.01629 -0.00170 -0.04992
Sb6 0.01061 0.00238 0.00503
Sb7 0.03782 -0.00813 -0.01847
Sb8 -0.03247 0.00940 -0.00604
Sb9 0.01739 -0.00413 -0.00669
Sb10 -0.00945 -0.01211 0.04419
Sb11 0.04796 -0.00760 0.01990
Sb12 -0.05149 0.01578 0.00480
Hg1 0.00267 -0.02934 -0.05551
Hg2 -0.00440 0.00904 -0.01574
Hg3 0.00226 0.04091 0.16483
Hg4 -0.00101 0.03306 -0.15269
Tl1 -0.05163 -0.00035 0.01749
Tl2 -0.05874 0.00141 -0.02208

strain yz +2%
stress -0.0158 -0.0555 -0.0766 2.3069 -0.0287 -0.0115
ε∞ 4.470372 4.403234 4.489028 0.050446 0.072214 0.121674
O1 0.00149 -0.00268 0.06396
O2 -0.00183 0.00987 -0.35068
O3 0.02666 -0.09067 -0.11792
O4 -0.01032 0.13866 -0.11442
O5 -0.04570 0.09052 -0.11426
O6 0.00000 -0.12832 -0.09533
O7 0.00399 -0.01428 -0.06575
O8 0.00254 -0.00899 0.32815
O9 0.01331 0.12217 0.17278
O10 -0.04034 -0.15910 0.12394
O11 0.00266 -0.14249 0.18851
O12 0.03223 0.14801 0.11006
O13 -0.00182 0.00467 0.03145
O14 -0.00100 0.02646 -0.35735
O15 0.02803 -0.14174 -0.13770
O16 0.04357 0.14718 -0.12216
O17 -0.04525 0.14879 -0.09113
O18 -0.02853 -0.16287 -0.12603
O19 0.00145 0.03065 -0.02521
O20 -0.00651 0.00174 0.34123
O21 -0.02218 0.14177 0.09891
O22 -0.06331 -0.16279 0.14207
O23 0.05466 -0.17048 0.17986
O24 0.02259 0.11877 0.11463
O25 -0.00425 -0.02133 0.04897
O26 -0.00170 -0.00526 -0.36253
O27 0.04271 -0.13071 -0.09054
O28 0.02759 0.18224 -0.15200
O29 -0.02374 0.14815 -0.14921
O30 -0.04237 -0.13607 -0.10040
O31 0.00338 -0.04406 -0.02765
O32 0.00566 0.00003 0.35100
O33 -0.03664 0.13420 0.15425
O34 -0.02558 -0.14008 0.12894
O35 0.02209 -0.17158 0.13721
O36 0.05465 0.13830 0.10983
K1 -0.02633 -0.00444 -0.00149
K2 0.01770 -0.00097 -0.00774
K3 0.02490 0.01341 0.00487
K4 -0.02201 -0.00360 -0.01108
Ag1 -0.05023 0.02378 0.01626
Ag2 0.02194 -0.01656 -0.00549
Sb1 0.01621 -0.04179 -0.00022
Sb2 0.01952 -0.01709 -0.02177
Sb3 0.01590 -0.00334 -0.00087
Sb4 -0.03937 0.02151 -0.14306
Sb5 0.04283 -0.03749 0.04727
Sb6 -0.00298 0.00086 0.00296
Sb7 0.09621 0.06102 -0.00177
Sb8 -0.11222 0.11797 -0.03637
Sb9 -0.00896 -0.00958 0.02286
Sb10 -0.02719 0.01445 0.02987
Sb11 -0.06965 -0.02869 0.00338
Sb12 0.07270 -0.04112 -0.04139
Hg1 0.08601 0.11766 0.06405
Hg2 -0.04112 -0.04747 -0.04288
Hg3 0.01334 0.02255 -0.08710
Hg4 -0.02123 -0.02055 -0.05553
Tl1 -0.01115 -0.00395 0.02495
Tl2 0.01704 -0.01531 0.01479

strain yz -2%
stress -0.0585 -0.1045 -0.1187 -2.3044 0.0246 0.0087
ε∞ 4.464651 4.393199 4.480226 0.017845 0.070748 0.119588
O1 -0.00177 0.00036 -0.06562
O2 0.00125 0.00230 0.35275
O3 -0.03577 0.10873 0.13220
O4 0.01622 -0.12357 0.09479
O5 0.03967 -0.07281 0.09999
O6 0.00091 0.14394 0.11865
O7 -0.00268 0.01275 0.06762
O8 0.00061 -0.00383 -0.32610
O9 -0.00538 -0.14057 -0.19227
O10 0.03501 0.14322 -0.10066
O11 0.00620 0.12317 -0.16718
O12 -0.03764 -0.16790 -0.13159
O13 0.00119 0.00217 -0.03253
O14 0.00312 -0.01417 0.35660
O15 -0.03242 0.16281 0.15479
O16 -0.03763 -0.12922 0.10217
O17 0.04007 -0.13495 0.06911
O18 0.03456 0.18305 0.15140
O19 -0.00327 -0.03704 0.02487
O20 0.00596 -0.01317 -0.34034
O21 0.03186 -0.15518 -0.11587
O22 0.05845 0.14638 -0.11859
O23 -0.04465 0.14837 -0.15563
O24 -0.02540 -0.13456 -0.13624
O25 0.00273 0.02358 -0.04459
O26 0.00277 0.01957 0.36361
O27 -0.04781 0.14770 0.11401
O28 -0.02336 -0.16258 0.12627
O29 0.01854 -0.12845 0.13244
O30 0.04755 0.15367 0.12071
O31 -0.00310 0.03672 0.02461
O32 -0.00392 -0.01150 -0.35282
O33 0.04461 -0.15416 -0.17752
O34 0.01919 0.12689 -0.10551
O35 -0.01715 0.15635 -0.11883
O36 -0.06038 -0.15522 -0.13172
K1 0.02469 0.00778 -0.00254
K2 -0.01960 -0.00126 0.00775
K3 -0.02641 -0.01089 -0.00199
K4 0.01826 0.00028 0.01042
Ag1 0.04757 -0.02888 -0.01991
Ag2 -0.02375 0.01674 0.00158
Sb1 -0.01352 0.04008 0.00140
Sb2 -0.01575 0.01733 0.01831
Sb3 -0.01304 -0.00276 -0.00067
Sb4 0.03145 -0.01668 0.14215
Sb5 -0.04754 0.04437 -0.05259
Sb6 0.00046 -0.00122 0.00070
Sb7 -0.09184 -0.06590 -0.00218
Sb8 0.10942 -0.12230 0.03644
Sb9 0.00705 0.00799 -0.02532
Sb10 0.02449 -0.01207 -0.02922
Sb11 0.07035 0.02896 0.00177
Sb12 -0.07213 0.03880 0.04163
Hg1 -0.08512 -0.12443 -0.06572
Hg2 0.04645 0.05563 0.04341
Hg3 -0.01203 -0.01706 0.07732
Hg4 0.01988 0.02593 0.06494
Tl1 0.01167 0.00152 -0.02334
Tl2 -0.01909 0.01519 -0.01736

strain xz +2%
stress 0.0181 -0.0243 0.0220 -0.0249 1.4558 0.0198
ε∞ 4.479536 4.402624 4.490664 0.035781 0.096445 0.125661
O1 0.00267 0.00548 -0.00482
O2 -0.00608 -0.00093 0.00517
O3 -0.03579 -0.01151 -0.02701
O4 0.00236 -0.02112 0.01667
O5 0.05601 0.01000 -0.01926
O6 -0.01385 0.01865 0.01876
O7 0.00165 0.00436 0.00505
O8 0.00317 -0.00168 0.00239
O9 0.01397 0.01558 -0.00077
O10 -0.03404 0.00430 -0.02772
O11 -0.01063 -0.01830 -0.00035
O12 0.03627 -0.00309 -0.02487
O13 -0.00850 0.00512 0.00077
O14 -0.00502 -0.00716 0.00000
O15 -0.01676 0.00417 -0.02010
O16 0.02008 0.01280 0.01216
O17 0.01741 -0.00916 -0.01732
O18 -0.01443 -0.00830 0.02453
O19 -0.01181 0.00109 0.00224
O20 0.00156 -0.00437 -0.00220
O21 0.02667 -0.00209 0.01604
O22 -0.01162 -0.01028 0.00276
O23 -0.00953 0.02402 -0.00990
O24 0.02344 0.00021 -0.01512
O25 0.00794 -0.00643 0.00172
O26 0.00709 0.00557 0.00370
O27 -0.01407 0.00336 -0.00861
O28 0.01536 0.00463 0.02552
O29 0.01535 0.00283 -0.02449
O30 -0.02155 -0.01168 0.01248
O31 0.01574 0.00184 0.00367
O32 -0.00113 0.00354 -0.01361
O33 0.00769 -0.01802 -0.00970
O34 -0.00855 0.00067 -0.00801
O35 -0.02430 -0.00115 0.01798
O36 0.01289 0.00716 -0.00498
K1 0.03761 -0.02136 0.01672
K2 0.00421 0.02231 0.05492
K3 -0.04218 0.01953 0.01699
K4 -0.00549 -0.01978 0.05452
Ag1 0.02437 -0.01543 -0.01004
Ag2 0.00530 0.00955 -0.02313
Sb1 0.01181 0.01469 -0.00443
Sb2 -0.00375 0.02401 -0.00016
Sb3 -0.00564 -0.00541 -0.09393
Sb4 -0.00245 -0.00887 0.04262
Sb5 -0.05613 0.00783 -0.01283
Sb6 0.01065 0.02659 -0.00620
Sb7 0.00244 0.03145 -0.05340
Sb8 -0.00529 -0.07296 0.00870
Sb9 -0.01184 -0.03211 -0.01249
Sb10 0.04431 0.00292 -0.01134
Sb11 -0.00682 -0.02818 -0.05081
Sb12 0.00488 0.04436 0.03053
Hg1 -0.01290 0.02542 0.01192
Hg2 -0.02522 -0.03214 -0.00062
Hg3 0.05309 0.01315 -0.00483
Hg4 -0.05905 -0.00710 0.00338
Tl1 -0.01472 -0.00815 0.05470
Tl2 0.01316 0.00951 0.05639

strain xz -2%
stress -0.0543 -0.0502 -0.0601 0.0284 -1.4594 -0.0236
ε∞ 4.459261 4.395279 4.480310 0.032478 0.046843 0.116279
O1 -0.00345 -0.00303 0.00310
O2 0.00693 -0.00186 -0.00283
O3 0.03250 0.01016 0.02402
O4 0.00103 0.02018 -0.01093
O5 -0.05818 -0.01050 0.02157
O6 0.01037 -0.01932 -0.02046
O7 -0.00049 -0.00547 -0.00466
O8 -0.00113 0.00087 0.00019
O9 -0.01328 -0.01555 0.00336
O10 0.03304 -0.00372 0.02921
O11 0.01195 0.01771 -0.00057
O12 -0.03723 -0.00080 0.02470
O13 0.00764 -0.00069 -0.00049
O14 0.00603 0.00612 -0.00051
O15 0.01671 -0.00369 0.01895
O16 -0.01610 -0.01251 -0.01026
O17 -0.02334 0.00745 0.01884
O18 0.01599 0.00880 -0.02307
O19 0.01008 -0.00384 -0.00405
O20 -0.00181 0.00553 0.00266
O21 -0.02112 0.00152 -0.00961
O22 0.01104 0.01140 -0.00183
O23 0.01365 -0.02793 0.01165
O24 -0.02111 0.00043 0.01395
O25 -0.00915 0.00832 -0.00202
O26 -0.00659 -0.00514 -0.00300
O27 0.00833 -0.00419 0.00627
O28 -0.01530 -0.00451 -0.02700
O29 -0.01650 -0.00311 0.02535
O30 0.02499 0.01179 -0.01493
O31 -0.01568 -0.00583 -0.00473
O32 0.00250 -0.00066 0.01295
O33 -0.00543 0.01519 0.00850
O34 0.00521 0.00323 0.00894
O35 0.02386 0.00069 -0.02209
O36 -0.01488 -0.00784 0.00468
K1 -0.03824 0.02085 -0.01913
K2 -0.00503 -0.01866 -0.05555
K3 0.04187 -0.02158 -0.01536
K4 0.00297 0.02191 -0.05464
Ag1 -0.02528 0.01362 0.01027
Ag2 -0.00627 -0.01062 0.02119
Sb1 -0.00931 -0.01658 0.00534
Sb2 0.00746 -0.02032 -0.00344
Sb3 0.00658 0.00418 0.09278
Sb4 -0.00067 0.01186 -0.04173
Sb5 0.05516 -0.00497 0.00910
Sb6 -0.01053 -0.02516 0.00884
Sb7 0.00173 -0.03516 0.05312
Sb8 0.00246 0.06918 -0.00386
Sb9 0.01159 0.03276 0.01177
Sb10 -0.04410 -0.00355 0.01019
Sb11 0.00805 0.03044 0.05270
Sb12 -0.00454 -0.04329 -0.03280
Hg1 0.01678 -0.03352 -0.01363
Hg2 0.02560 0.04283 0.00019
Hg3 -0.05260 -0.00650 0.00168
Hg4 0.05812 0.01389 0.00037
Tl1 0.01386 0.00262 -0.05110
Tl2 -0.01671 -0.01343 -0.06220

strain xy +2%
stress -0.0849 -0.0694 0.0080 -0.0099 0.0198 2.2715
ε∞ 4.473242 4.405353 4.497356 0.035174 0.073668 0.134543
O1 0.40944 -0.02145 0.00861
O2 -0.07789 0.01900 0.00330
O3 0.11283 -0.15627 -0.02656
O4 0.08720 0.15391 -0.06133
O5 0.06369 -0.13715 0.02990
O6 0.08884 0.14962 0.05967
O7 -0.29877 0.00394 0.00054
O8 0.06505 -0.00131 -0.00044
O9 -0.13875 0.16844 0.05626
O10 -0.11837 -0.14871 0.02150
O11 -0.14687 0.17583 -0.05591
O12 -0.11192 -0.14768 -0.02001
O13 0.36555 -0.00749 0.00113
O14 -0.04031 0.00281 -0.00174
O15 0.17435 -0.12963 -0.01620
O16 0.08140 0.12651 -0.02026
O17 0.10331 -0.13586 0.02834
O18 0.14071 0.10880 0.02505
O19 -0.28878 -0.00218 -0.00429
O20 0.03067 0.05656 0.00111
O21 -0.10096 0.14745 0.03164
O22 -0.16285 -0.10798 -0.00740
O23 -0.16014 0.11884 0.00240
O24 -0.09937 -0.13246 -0.03480
O25 0.40022 -0.01330 -0.00234
O26 -0.03875 0.00046 -0.00040
O27 0.11127 -0.15316 -0.02086
O28 0.13936 0.11207 -0.03074
O29 0.17865 -0.14071 0.02756
O30 0.08515 0.13042 0.01433
O31 -0.27482 -0.00570 0.00675
O32 0.02864 0.06245 -0.00427
O33 -0.17116 0.13111 0.00676
O34 -0.09850 -0.14040 0.03350
O35 -0.14460 0.18565 -0.03376
O36 -0.16274 -0.10484 0.00746
K1 0.00177 0.00401 -0.02730
K2 0.00374 -0.03898 0.01457
K3 0.00091 0.00602 0.02537
K4 0.00279 -0.03766 -0.01359
Ag1 0.02176 0.01873 -0.03591
Ag2 0.00508 -0.01811 0.02474
Sb1 0.07931 -0.14739 0.02889
Sb2 -0.01231 -0.03286 0.00607
Sb3 -0.01351 0.02053 -0.00571
Sb4 -0.10472 0.08609 -0.03436
Sb5 0.07906 -0.02211 0.05539
Sb6 0.02481 -0.00379 0.00596
Sb7 -0.04746 0.01455 0.05337
Sb8 -0.03753 0.01846 -0.04959
Sb9 0.00882 0.01307 -0.01506
Sb10 0.04331 -0.01514 -0.04322
Sb11 -0.05955 0.02532 -0.04408
Sb12 -0.06135 0.01815 0.02392
Hg1 0.06355 0.04630 0.03851
Hg2 -0.07844 -0.10713 -0.05435
Hg3 -0.01548 0.02365 0.02357
Hg4 0.00123 0.02074 -0.01808
Tl1 0.03372 -0.03714 -0.01131
Tl2 0.02972 -0.02293 0.02767

strain xy -2%
stress -0.1038 -0.0953 -0.0864 0.0104 -0.0238 -2.2750
ε∞ 4.462576 4.391067 4.470481 0.032717 0.069302 0.106964
O1 -0.41065 0.01266 -0.01094
O2 0.07557 -0.02027 -0.00050
O3 -0.09667 0.13740 0.01973
O4 -0.10955 -0.17466 0.06933
O5 -0.05133 0.12117 -0.02686
O6 -0.11718 -0.16919 -0.06392
O7 0.29978 0.00519 -0.00071
O8 -0.06504 0.00219 0.00302
O9 0.11474 -0.14962 -0.04958
O10 0.14156 0.16619 -0.02443
O11 0.12250 -0.15756 0.05085
O12 0.13459 0.16092 0.02422
O13 -0.36541 -0.00241 -0.00064
O14 0.04408 -0.00445 0.00061
O15 -0.15664 0.11052 0.01089
O16 -0.10080 -0.14170 0.02636
O17 -0.08453 0.11753 -0.02389
O18 -0.15794 -0.12599 -0.02756
O19 0.28777 0.01213 0.00289
O20 -0.03202 -0.05253 -0.00094
O21 0.08537 -0.13304 -0.02252
O22 0.18230 0.12929 0.00149
O23 0.14323 -0.10341 -0.00510
O24 0.12248 0.14830 0.03916
O25 -0.40055 -0.00107 0.00273
O26 0.04273 -0.00031 0.00145
O27 -0.09091 0.13553 0.01557
O28 -0.15833 -0.12991 0.03320
O29 -0.16182 0.12015 -0.02257
O30 -0.10507 -0.14646 -0.02128
O31 0.27541 0.01382 -0.00870
O32 -0.02863 -0.05675 0.00371
O33 0.15173 -0.11364 -0.00325
O34 0.12104 0.15642 -0.03581
O35 0.12159 -0.16990 0.02459
O36 0.18086 0.12463 -0.00049
K1 0.00013 -0.00023 0.02406
K2 -0.00461 0.03714 -0.01554
K3 0.00112 -0.00321 -0.02312
K4 -0.00560 0.03429 0.01392
Ag1 -0.01858 -0.02094 0.03659
Ag2 -0.00237 0.01999 -0.02585
Sb1 -0.07292 0.14550 -0.02871
Sb2 0.01583 0.03907 -0.00664
Sb3 0.01411 -0.02388 0.00541
Sb4 0.10530 -0.08460 0.03629
Sb5 -0.07856 0.02113 -0.05380
Sb6 -0.02524 -0.00048 -0.00421
Sb7 0.04777 -0.01550 -0.05206
Sb8 0.03748 -0.02230 0.05347
Sb9 -0.01034 -0.01657 0.01504
Sb10 -0.04286 0.01065 0.03772
Sb11 0.05507 -0.01893 0.04477
Sb12 0.06674 -0.01745 -0.02442
Hg1 -0.06028 -0.05241 -0.04857
Hg2 0.08104 0.11772 0.05828
Hg3 0.01570 -0.01543 -0.02293
Hg4 -0.00351 -0.01329 0.01790
Tl1 -0.03572 0.03562 0.01419
Tl2 -0.03397 0.02294 -0.03193
```

For the strain xx, ε∞ xx has the slope (4.509272 − 4.427249)/0.02 = 4.1012. The slope of the inverse is −ε∞⁻¹ (slope) ε∞⁻¹. Here and for the indices, ε∞ is the unstrained one of the permittivity's run, from a mesh of 4×3×3, whose xx, yy, zz, yz, xz and xy are 4.4664, 4.3966, 4.4829, 0.0340, 0.0715, 0.1207. With the light's pairs xx, yy, zz, yz, xz and xy as rows and the strains as columns, and averaged over the symmetry, p with the atoms held is:

```
-0.206  -0.139  -0.194  -0.007  -0.023  -0.011
-0.137  -0.242  -0.150  -0.012  -0.009  -0.017
-0.160  -0.132  -0.277  -0.010  -0.011  -0.033
 0.002  -0.007  -0.002  -0.041  -0.002  -0.002
-0.007  -0.002  -0.006   0.000  -0.061  -0.004
 0.005  -0.011  -0.018  -0.001  -0.011  -0.034
```

The strain's forces shift the atoms by the inverse of the force constants times those forces, and the Raman tensors turn the shifts into a further change of ε∞, 4π/V times their product. That adds:

```
 0.098   0.118   0.038   0.006   0.046   0.026
 0.111   0.072   0.103   0.006   0.010   0.013
 0.071   0.086   0.125   0.006   0.000   0.007
 0.010   0.022   0.009   0.003   0.004   0.001
-0.001  -0.022  -0.003  -0.010  -0.053   0.015
 0.004   0.025  -0.018   0.003   0.025   0.026
```

So the whole tensor is:

```
-0.107  -0.020  -0.156  -0.001   0.024   0.015
-0.026  -0.170  -0.048  -0.006   0.001  -0.003
-0.090  -0.046  -0.152  -0.004  -0.011  -0.026
 0.012   0.015   0.008  -0.038   0.002  -0.001
-0.008  -0.024  -0.009  -0.011  -0.114   0.010
 0.010   0.014  -0.036   0.001   0.015  -0.009
```

The strain zz was repeated from a mesh of 5×4×4, which returned these values of ε∞ for its two senses:

```
4.506693 4.426473 4.540308 0.035160 0.074138 0.126262
4.428738 4.368121 4.429069 0.033013 0.068645 0.115305
```

Its largest entry is p₂₂ = -0.170. The tests of the frequencies move the ions' part by up to 0.0010, and the Raman tensors' error by up to 0.0120. That repeat moves its column by up to 0.0007. In quadrature, and rounded up, that is ±0.013. The cutoff and the size of the strains weren't tested.

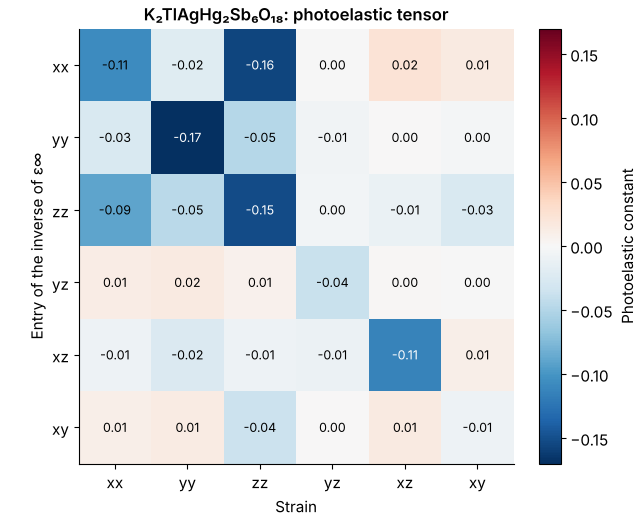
The photoelastic constants of ordering F1-1 (P1), with the atoms free: the change of each entry of the inverse of ε∞ for each strain.

The same stresses and forces give the elastic constants in GPa, with the atoms free:

```
226.0   91.8   75.0    1.8    1.5    0.6
 91.8  214.9   95.0    1.9   -1.8   -0.7
 75.0   95.0  244.4    0.2    1.9    0.9
  1.8    1.9    0.2   81.0   -1.4   -0.6
  1.5   -1.8    1.9   -1.4   60.2    1.9
  0.6   -0.7    0.9   -0.6    1.9   81.8
```

Their inverse gives the strains for a pressure of 1 GPa as -0.2643, -0.2505, -0.2308, 0.0122, 0.0066, 0.0022%. Through p, ε∞ then changes by -0.01399, -0.01170 and -0.01415 along x, y and z, and over 2n that is -0.00331, -0.00279 and -0.00334 in the index for each GPa.

Sound bends light in proportion to n⁶p²/ρv³. The density ρ is 7132 kg/m³, and the speed v of a compression along each axis, taken as √(C/ρ) with that axis's own constant, is 5629, 5489 and 5854 m/s. With the light's polarisation as rows and the sound's direction as columns, the figures in 10⁻¹⁵ s³/kg are:

```
0.81  0.03  1.52
0.05  2.08  0.14
0.57  0.16  1.46
```

That leaves out the coupling to shear waves along an axis of low symmetry.

The error bars are numerical, and rounded up. They leave out the functional's own error, which is usually the larger, and all effects of temperature.

```
Our DFT code, r²SCAN+rVV10, the stress and forces of a strained cell: 60 atoms (P1 at rest), 5×4×3 k-points, 500 eV, 40 s (median of 12 runs) on one NVIDIA GB200 GPU
Our DFT code, r²SCAN, ε∞ of a strained cell: 60 atoms (P1 at rest), 4×3×3 k-points, 500 eV, 6.2 min (median of 12 runs) on one NVIDIA GB200 GPU
Our DFT code, r²SCAN, ε∞ of a strained cell, from a finer mesh: 60 atoms (P1 at rest), 5×4×4 k-points, 500 eV, 9.6 min (median of 2 runs) on one NVIDIA GB200 GPU
```
